# Bound pairs of defects: Si3Sn2Se9O, polymorph F2

The nominal charges in Si3Sn2Se9O are Si +4, Sn +4, Se -2 and O -2.

Defects of opposite charge attract, and two antisites that undo each other can sit side by side. So the cheapest neutral exchanges or pairs of vacancies were put in one cell and relaxed, the first on its chosen site and the second on the nearest site of its kind. A vacancy near its own interstitial wasn't tried. Such a pair may heal, but where it doesn't it can be much cheaper than the two apart. Such a cell is neutral, but its dipole still meets its images. That is taken away as for two point charges, of the size that the two have when apart, in the static permittivity, and half of it joins the error bar, taken at their nominal charges if those are larger.

The supercell of 120 atoms, the settings of VASP's r²SCAN+rVV10, the formation energy and the crystal's chemical potentials are those of the native point defects. There the perfect cell's energy was −1744.5802 eV, and HSE06's band edges gave E_v = 1.778 eV and a gap of 2.42 eV.

## The Si-on-Sn antisite with the Sn-on-Si antisite

The two sites are 3.76 Å apart in the perfect crystal. VASP printed this energy after each step of the relaxation, in eV, and then these last iterations.

```
   1 F= -.17410377E+04 E0= -.17410377E+04  d E =-.143974E-30
   1 F= -.17436537E+04 E0= -.17436537E+04  d E =-.174365E+04
   2 F= -.17440146E+04 E0= -.17440146E+04  d E =-.174401E+04
   3 F= -.17442274E+04 E0= -.17442274E+04  d E =-.174423E+04
   4 F= -.17442533E+04 E0= -.17442533E+04  d E =-.174425E+04
   5 F= -.17443080E+04 E0= -.17443080E+04  d E =-.174431E+04
   6 F= -.17443014E+04 E0= -.17443014E+04  d E =-.174430E+04
   7 F= -.17443187E+04 E0= -.17443187E+04  d E =-.174432E+04
   8 F= -.17443140E+04 E0= -.17443140E+04  d E =-.174431E+04
   9 F= -.17443220E+04 E0= -.17443220E+04  d E =-.174432E+04
  10 F= -.17443205E+04 E0= -.17443205E+04  d E =-.174432E+04
  11 F= -.17443229E+04 E0= -.17443229E+04  d E =-.174432E+04
   1 F= -.17443223E+04 E0= -.17443223E+04  d E =-.921060E-16

       N       E                     dE             d eps       ncg     rms          rms(c)
...
DAV:   2    -0.174435551313E+04    0.60468E-01   -0.32402E-01   908   0.101E+00    0.978E-01
DAV:   3    -0.174432116171E+04    0.34351E-01   -0.12114E-01  1064   0.560E-01    0.478E-01
DAV:   4    -0.174432266964E+04   -0.15079E-02   -0.73775E-02  1008   0.376E-01    0.315E-01
DAV:   5    -0.174432283020E+04   -0.16055E-03   -0.68842E-03   832   0.124E-01    0.236E-01
DAV:   6    -0.174432236247E+04    0.46773E-03   -0.25824E-03   872   0.849E-02    0.113E-01
DAV:   7    -0.174432234248E+04    0.19990E-04   -0.12787E-03   768   0.556E-02
   1 F= -.17443223E+04 E0= -.17443223E+04  d E =-.921060E-16

  free  energy   TOTEN  =     -1744.32234248 eV
  energy  without entropy=    -1744.32234248  energy(sigma->0) =    -1744.32234248
```

With the other k-point the same atoms gave this.

```
   1 F= -.17445142E+04 E0= -.17445142E+04  d E =-.205332E-21
```

Among the native defects, the two relaxed states gave these values.

| State | E_defect − E_perfect (eV) | Far atoms' constant (V) | E_corr (eV) | E_f against the pure elements, at E_F = 0 (eV) |
|---|---|---|---|---|
| Si-on-Sn antisite at 0 | 15.364 | 0.000 | 0.000 | −0.27 |
| Sn-on-Si antisite at 0 | −15.261 | 0.000 | 0.000 | 0.37 |

The pair's cell lies −1744.3223 − (−1744.5802) = 0.258 eV from the perfect one, and its largest force ended at 0.032 eV/Å. The relaxation and the second sampling of k took 39 min of wall time on 16 CPU cores. Far apart the two are cheapest at charges 0 and 0, where they cost (15.364) + (0.000) + (−15.261) + (0.000) = 0.103 eV, counting each one's difference and its correction. Their binding energy is 0.103 − (0.258) = −0.15 ± 0.01 eV, where a positive value means that they attract. The error bar covers the k-points, the corrections and the three relaxations, and leaves out strain between images and the functional. An exchange adds and removes nothing, so the pair costs 0.26 eV under any conditions.

## The O-on-Se antisite with the Se-on-O antisite

The two sites are 6.95 Å apart in the perfect crystal. VASP printed this energy after each step of the relaxation, in eV, and then these last iterations.

```
   1 F= -.17260782E+04 E0= -.17260782E+04  d E =-.562122E-14
   1 F= -.17353174E+04 E0= -.17353174E+04  d E =-.173532E+04
   2 F= -.17390674E+04 E0= -.17390674E+04  d E =-.173907E+04
   3 F= -.17414493E+04 E0= -.17414493E+04  d E =-.174145E+04
   4 F= -.17429515E+04 E0= -.17429515E+04  d E =-.174295E+04
   5 F= -.17433758E+04 E0= -.17433758E+04  d E =-.174338E+04
   6 F= -.17433999E+04 E0= -.17433999E+04  d E =-.174340E+04
   7 F= -.17435539E+04 E0= -.17435539E+04  d E =-.174355E+04
   8 F= -.17434551E+04 E0= -.17434551E+04  d E =-.174346E+04
   9 F= -.17437073E+04 E0= -.17437073E+04  d E =-.174371E+04
  10 F= -.17436799E+04 E0= -.17436799E+04  d E =-.174368E+04
  11 F= -.17437846E+04 E0= -.17437846E+04  d E =-.174378E+04
  12 F= -.17437843E+04 E0= -.17437843E+04  d E =-.174378E+04
  13 F= -.17438236E+04 E0= -.17438236E+04  d E =-.174382E+04
  14 F= -.17438258E+04 E0= -.17438258E+04  d E =-.174383E+04
  15 F= -.17438474E+04 E0= -.17438474E+04  d E =-.174385E+04
  16 F= -.17438487E+04 E0= -.17438487E+04  d E =-.174385E+04
  17 F= -.17438601E+04 E0= -.17438601E+04  d E =-.174386E+04
  18 F= -.17438600E+04 E0= -.17438600E+04  d E =-.174386E+04
  19 F= -.17438646E+04 E0= -.17438646E+04  d E =-.174386E+04
  20 F= -.17438646E+04 E0= -.17438646E+04  d E =-.174386E+04
  21 F= -.17438669E+04 E0= -.17438669E+04  d E =-.174387E+04
   1 F= -.17438668E+04 E0= -.17438668E+04  d E =-.108154E-24

       N       E                     dE             d eps       ncg     rms          rms(c)
...
DAV:   2    -0.174393541175E+04    0.11090E+00   -0.62309E-01   868   0.143E+00    0.143E+00
DAV:   3    -0.174386629663E+04    0.69115E-01   -0.20516E-01  1064   0.764E-01    0.697E-01
DAV:   4    -0.174386749045E+04   -0.11938E-02   -0.15055E-01  1016   0.557E-01    0.456E-01
DAV:   5    -0.174386781010E+04   -0.31965E-03   -0.18076E-02   808   0.202E-01    0.357E-01
DAV:   6    -0.174386678547E+04    0.10246E-02   -0.86404E-03   904   0.150E-01    0.164E-01
DAV:   7    -0.174386678622E+04   -0.75274E-06   -0.20359E-03   776   0.707E-02
   1 F= -.17438668E+04 E0= -.17438668E+04  d E =-.108154E-24

  free  energy   TOTEN  =     -1743.86678622 eV
  energy  without entropy=    -1743.86678622  energy(sigma->0) =    -1743.86678622
```

With the other k-point the same atoms gave this.

```
   1 F= -.17440573E+04 E0= -.17440573E+04  d E =-.815784E-13
```

Among the native defects, the two relaxed states gave these values.

| State | E_defect − E_perfect (eV) | Far atoms' constant (V) | E_corr (eV) | E_f against the pure elements, at E_F = 0 (eV) |
|---|---|---|---|---|
| O-on-Se antisite at 0 | 5.321 | 0.000 | 0.000 | −3.16 |
| Se-on-O antisite at 0 | −4.764 | 0.000 | 0.000 | 3.72 |

The pair's cell lies −1743.8668 − (−1744.5802) = 0.713 eV from the perfect one, and its largest force ended at 0.081 eV/Å. The relaxation and the second sampling of k took 66 min of wall time on 16 CPU cores. Far apart the two are cheapest at charges 0 and 0, where they cost (5.321) + (0.000) + (−4.764) + (0.000) = 0.556 eV, counting each one's difference and its correction. Their binding energy is 0.556 − (0.713) = −0.16 ± 0.01 eV, where a positive value means that they attract. The error bar covers the k-points, the corrections and the three relaxations, and leaves out strain between images and the functional. An exchange adds and removes nothing, so the pair costs 0.71 eV under any conditions.

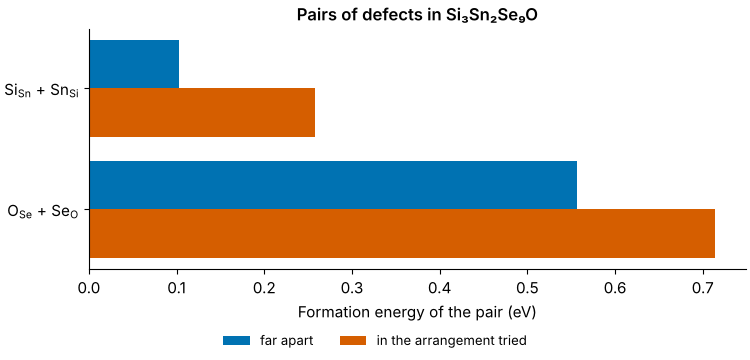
Each neutral pair's formation energy with its two defects far apart, and with the second on the nearest site of its kind to the first one's chosen site, which needn't be the closest pair in the crystal. The difference is their binding energy. A subscript is the site.

One arrangement of each pair was tried: the first defect on its chosen site, and the second on the nearest to that, which needn't be its own best. Another may bind more strongly.
